# Phonon polaritons: Mg5V4SeS12, polymorph S721

The nominal charges in Mg5V4SeS12 are Mg +2, V +4, Se -2 and S -2.

The modes are from r²SCAN+rVV10 with a Hubbard U of 4.3 eV on V, and the response to a field from HSE06, in our DFT code. The log of the vibrations tells of the spins and the U.

Light and a polar vibration of the same frequency mix into a phonon polariton. Its wave vector is k = 2πν√ε(ν), where ε(ν) is ε∞ plus each mode's S/(ν₀² − ν²). The strengths S follow from the Born charges and the modes, and are printed in the log of the infrared spectrum.

With ε∞ of 8.128, 6.946 and 5.592 along x, y and z, and without damping, these give the following. A dash marks a negative permittivity, at which no wave travels. Only the diagonal is used, which is approximate in a crystal of this low symmetry.

| cm⁻¹ | ε xx | ε yy | ε zz | k/2π along x, y, z's fields (cm⁻¹) |
| --- | --- | --- | --- | --- |
| 5.4 | 19.64 | 16.52 | 11.67 | 24 22 18 |
| 10.4 | 19.68 | 16.56 | 11.69 | 46 42 36 |
| 15.4 | 19.74 | 16.63 | 11.73 | 68 63 53 |
| 20.4 | 19.84 | 16.72 | 11.77 | 91 83 70 |
| 25.4 | 19.97 | 16.85 | 11.83 | 113 104 87 |
| 30.4 | 20.13 | 17.00 | 11.91 | 136 125 105 |
| 35.4 | 20.34 | 17.20 | 12.00 | 160 147 123 |
| 40.4 | 20.60 | 17.44 | 12.12 | 183 169 141 |
| 45.4 | 20.93 | 17.73 | 12.26 | 208 191 159 |
| 50.4 | 21.36 | 18.09 | 12.44 | 233 214 178 |
| 55.4 | 21.94 | 18.54 | 12.65 | 259 239 197 |
| 60.4 | 22.79 | 19.10 | 12.93 | 288 264 217 |
| 65.4 | 24.26 | 19.82 | 13.29 | 322 291 238 |
| 70.4 | 28.07 | 20.79 | 13.81 | 373 321 262 |
| 75.4 | -103.54 | 21.99 | 13.56 | – 354 278 |
| 80.4 | 17.36 | 24.55 | 15.89 | 335 398 320 |
| 85.4 | 22.15 | 40.80 | 30.86 | 402 545 474 |
| 90.4 | 24.37 | 30.32 | 16.43 | 446 498 366 |
| 95.4 | 31.37 | 71.43 | 33.33 | 534 806 551 |
| 100.4 | 21.02 | -9.18 | -10.69 | 460 – – |
| 105.4 | 67.22 | 20.24 | 7.18 | 864 474 282 |
| 110.4 | 28.25 | 23.39 | 10.01 | 587 534 349 |
| 115.4 | -322.41 | -141.59 | 11.15 | – – 385 |
| 120.4 | 1.33 | 19.97 | 13.33 | 139 538 440 |
| 125.4 | 17.60 | 65.91 | 17.15 | 526 1018 519 |
| 130.4 | 6.78 | -68.10 | 5.18 | 340 – 297 |
| 135.4 | 12.57 | -1.31 | 16.28 | 480 – 546 |
| 140.4 | 13.51 | 0.68 | 26.13 | 516 116 718 |
| 145.4 | 16.41 | 5.00 | 7.75 | 589 325 405 |
| 150.4 | 17.05 | 0.54 | 18.30 | 621 111 643 |
| 155.4 | 19.36 | 4.30 | -25.21 | 684 322 – |
| 160.4 | 24.30 | 10.13 | 5.85 | 791 511 388 |
| 165.4 | 28.58 | 8.64 | 13.15 | 884 486 600 |
| 170.4 | 26.81 | 8.37 | 2.29 | 882 493 258 |
| 175.4 | 13.59 | 8.30 | 5.74 | 646 505 420 |
| 180.4 | 23.06 | 11.26 | 7.32 | 866 605 488 |
| 185.4 | 36.94 | 13.68 | 7.98 | 1127 686 524 |
| 190.4 | 7.73 | 28.07 | 8.34 | 529 1009 550 |
| 195.4 | 18.25 | 4.06 | 8.37 | 835 394 565 |
| 200.4 | 9.94 | 8.53 | 8.89 | 632 585 598 |
| 205.4 | 23.34 | 18.85 | 12.71 | 992 892 732 |
| 210.4 | 16.67 | 6.53 | 10.96 | 859 538 696 |
| 215.4 | 20.73 | 10.55 | 4.96 | 981 700 480 |
| 220.4 | 24.36 | 11.22 | 11.66 | 1088 738 753 |
| 225.4 | 51.13 | 18.39 | 14.80 | 1612 967 867 |
| 230.4 | 23.59 | -28.62 | 10.88 | 1119 – 760 |
| 235.4 | 40.40 | 20.29 | 39.43 | 1496 1060 1478 |
| 240.4 | -4.80 | 54.44 | 11.41 | – 1774 812 |
| 245.4 | 33.84 | 17.48 | 23.58 | 1428 1026 1192 |
| 250.4 | 55.50 | 31.95 | 42.88 | 1865 1415 1640 |
| 255.4 | 99.55 | 18.86 | 22.56 | 2548 1109 1213 |
| 260.4 | 168.70 | 49.07 | -16.74 | 3382 1824 – |
| 265.4 | -65.87 | -43.88 | -1.47 | – – – |
| 270.4 | -12.48 | 3.64 | 3.87 | – 516 532 |
| 275.4 | -7.73 | -20.92 | 9.16 | – – 834 |
| 280.4 | 1.63 | 3.17 | -0.05 | 358 499 – |
| 285.4 | 20.80 | 0.76 | 7.70 | 1302 249 792 |
| 290.4 | 249.40 | 9.18 | 21.94 | 4586 880 1360 |
| 295.4 | -189.79 | 13.86 | 8.13 | – 1100 842 |
| 300.4 | -84.29 | -18.05 | 13.01 | – – 1084 |
| 305.4 | -8.25 | 115.38 | 50.54 | – 3281 2171 |
| 310.4 | 54.15 | -81.56 | 36.70 | 2284 – 1880 |
| 315.4 | -2.88 | -3.33 | 14.89 | – – 1217 |
| 320.4 | 562.18 | 33.85 | 96.57 | 7597 1864 3149 |
| 325.4 | -22.73 | -22.63 | -34.66 | – – – |
| 330.4 | -69.98 | 4.65 | 52.20 | – 713 2387 |
| 335.4 | -23.21 | -2.45 | -25.11 | – – – |
| 340.4 | -13.51 | -28.29 | -8.72 | – – – |
| 345.4 | -14.77 | -3.32 | -3.48 | – – – |
| 350.4 | -9.11 | 2.87 | 5.01 | – 594 784 |
| 355.4 | -6.95 | -2.05 | 3.40 | – – 656 |
| 360.4 | -4.96 | 5.16 | 66.53 | – 818 2940 |
| 365.4 | -4.18 | -0.24 | -7.30 | – – – |
| 370.4 | -3.10 | 1.33 | -2.32 | – 426 – |
| 375.4 | -2.15 | 3.07 | 0.81 | – 658 338 |
| 380.4 | -6.43 | -47.80 | -56.52 | – – – |
| 385.4 | -1.11 | 1.21 | -0.03 | – 425 – |
| 390.4 | -0.48 | 3.34 | 3.35 | – 713 715 |
| 395.4 | 0.04 | 10.35 | 16.67 | 81 1272 1614 |
| 400.4 | 0.49 | -2.53 | -8.67 | 279 – – |
| 405.4 | 0.89 | 0.59 | -2.78 | 382 312 – |
| 410.4 | 1.25 | 1.55 | -1.08 | 459 511 – |
| 415.4 | 1.58 | 2.10 | -0.18 | 523 602 – |
| 420.4 | 1.88 | 2.48 | 0.43 | 577 662 274 |
| 425.4 | 2.16 | 2.78 | 0.88 | 625 709 398 |
| 430.4 | 2.41 | 3.03 | 1.23 | 669 749 478 |
| 435.4 | 2.65 | 3.24 | 1.53 | 709 783 538 |
| 440.4 | 2.87 | 3.42 | 1.78 | 746 815 587 |
| 445.4 | 3.07 | 3.59 | 2.00 | 780 843 629 |
| 450.4 | 3.26 | 3.73 | 2.19 | 813 870 666 |
| 455.4 | 3.44 | 3.87 | 2.36 | 844 896 699 |
| 460.4 | 3.60 | 3.99 | 2.51 | 874 920 730 |
| 465.4 | 3.76 | 4.10 | 2.65 | 902 943 758 |
| 470.4 | 3.91 | 4.21 | 2.78 | 930 965 784 |
| 475.4 | 4.05 | 4.31 | 2.90 | 956 987 809 |
| 480.4 | 4.18 | 4.40 | 3.00 | 982 1007 832 |
| 485.4 | 4.30 | 4.48 | 3.10 | 1007 1028 855 |
| 490.4 | 4.42 | 4.56 | 3.19 | 1031 1048 877 |
| 495.4 | 4.53 | 4.64 | 3.28 | 1054 1067 897 |
| 500.4 | 4.63 | 4.71 | 3.36 | 1077 1086 917 |
| 505.4 | 4.73 | 4.78 | 3.44 | 1100 1105 937 |
| 510.4 | 4.83 | 4.84 | 3.51 | 1122 1123 956 |
| 515.4 | 4.92 | 4.90 | 3.58 | 1143 1141 975 |
| 520.4 | 5.01 | 4.96 | 3.64 | 1165 1159 993 |

Where some of the whole tensor's principal values are negative and others positive the crystal is hyperbolic, and guides light on cones. These are the ranges over which the number of negative values stays the same, leaving out those narrower than 3 cm⁻¹:

| From (cm⁻¹) | To (cm⁻¹) | Signs |
| --- | --- | --- |
| 116 | 123 | one principal value negative |
| 130 | 137 | one principal value negative |
| 143 | 146 | one principal value negative |
| 147 | 150 | one principal value negative |
| 154 | 158 | one principal value negative |
| 167 | 171 | one principal value negative |
| 239 | 243 | one principal value negative |
| 266 | 270 | two negative |
| 270 | 274 | one principal value negative |
| 275 | 279 | one principal value negative |
| 282 | 286 | one principal value negative |
| 295 | 298 | one principal value negative |
| 301 | 306 | one principal value negative |
| 311 | 315 | two negative |
| 316 | 319 | two negative |
| 329 | 332 | two negative |
| 334 | 340 | two negative |
| 346 | 351 | two negative |
| 353 | 357 | two negative |
| 357 | 361 | two negative |
| 362 | 380 | two negative |
| 383 | 387 | two negative |
| 387 | 395 | one principal value negative |
| 397 | 418 | one principal value negative |

A flat face binds a surface polariton near where ε rises through −1, and a small sphere resonates where it rises through −2. Taking each axis as if it were isotropic, and leaving out crossings that lie within 1 cm⁻¹ of a mode with strength along that axis:

| Axis | ε = −1 (cm⁻¹) | ε = −2 (cm⁻¹) |
| --- | --- | --- |
| x | 76, 107, 120, 189, 259, 272, 276, 280, 317, 323, 379, 386 | 76, 107, 120, 128, 189, 259, 272, 276, 280, 317, 323, 376, 382 |
| y | 101, 128, 135, 149, 194, 242, 253, 270, 280, 285, 309, 323, 327, 330, 336, 347, 356, 359, 364, 383, 402 | 101, 128, 135, 149, 194, 242, 253, 269, 278, 280, 284, 309, 323, 326, 336, 346, 355, 359, 363, 382, 401 |
| z | 102, 145, 158, 169, 238, 254, 266, 280, 307, 314, 317, 347, 355, 373, 384, 411 | 101, 145, 158, 169, 238, 254, 265, 280, 307, 314, 317, 346, 354, 371, 383, 407 |

With a break of under 0.5 cm⁻¹ taken as none, the widest band in which ε is under −1 is 343.8–379.1 cm⁻¹ along x, 309.8–320.0 cm⁻¹ along y and 397.1–410.8 cm⁻¹ along z. Such a band can end within 1 cm⁻¹ of a mode, and so at a crossing that the table leaves out.

Along y the end at 320.0 cm⁻¹ is only a weak mode's break. With breaks of under 2 cm⁻¹ passed over, as a little damping would close them, the band goes on to 323 cm⁻¹, not counting weak modes' own narrow bands above it.

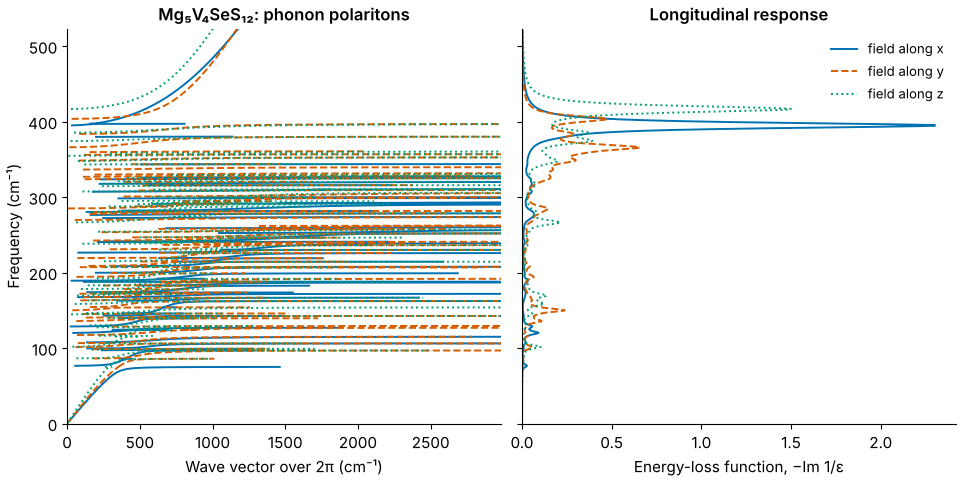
Left: the dispersion of light in polymorph S721 of Mg5V4SeS12, without damping, for a field along each Cartesian axis. No wave travels where a curve is missing. Right: the energy-loss function with the assumed widths, which peaks at the longitudinal frequencies.

The widest ranges over which it is hyperbolic without a break, on a grid with steps of 0.09 cm⁻¹, are 310–332, 397–418 and 362–380 cm⁻¹.



Further known sources of error: a numerical error that none of the above covers; the mesh of k-points or wave vectors.
